# The vibrations of Ca3Sc2Cr2S3F18

The nominal charges in Ca3Sc2Cr2S3F18 are Ca +2, Sc +3, Cr +6, S -2 and F -1. These are the harmonic vibrations of its low states, in a learned interatomic potential.

## S1, at 0.0 meV/atom

Harmonic phonons, in a supercell of 112 atoms: the mean frequency is 8.78 THz and the highest 19.10 THz.
This small supercell only interpolates most wave vectors, so imaginary modes in it are weak evidence of instability. They came out at q = (0, 0.5, 0.5), 0.37i THz (its cell is too large to follow).
On the mesh, 0.1% of the modes came out below 0.3i THz. Imaginary modes count as real in what follows.
The zero-point energy is 54.5 meV/atom. The vibrational free energy is 21.2 meV/atom at 300 K and -212.8 at 900 K, with entropies of 2.77 and 5.81 k per atom.

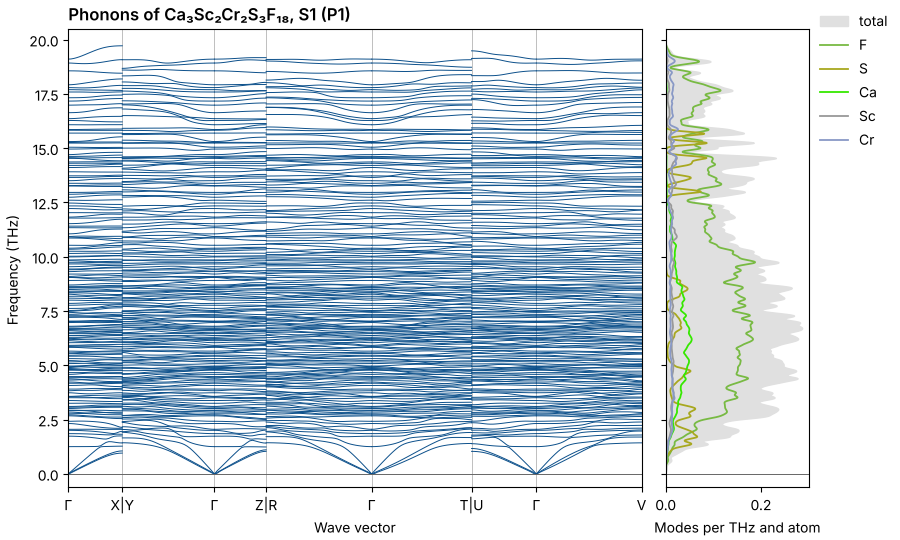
The phonon dispersion of S1, the lowest state, and its density of states by element, from finite displacements in a supercell of 896 atoms in the learned potential, with no splitting of longitudinal and transverse optical modes at Γ. No branch is imaginary. The search's smaller supercell had given 0.37i THz at q = (0, 0.5, 0.5), which this one doesn't bear out. The top tenth of the frequency range, which ends near 19.7 THz, is 75% F and 18% Cr by kinetic energy, and the lowest 15% of the modes are 51% F and 23% S.

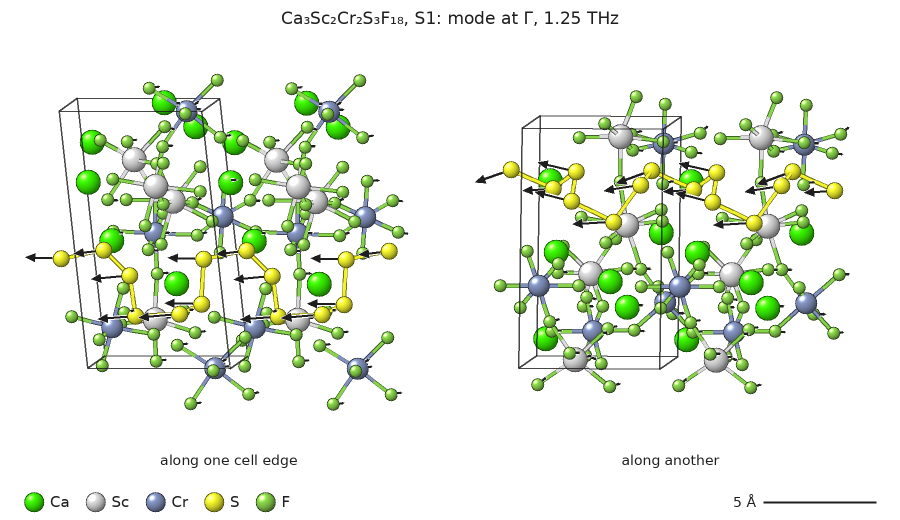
The lowest optical mode at Γ, in S1: 1.25 THz (42 cm⁻¹). By kinetic energy it is 86% S. The arrows give the atoms' displacements, much enlarged and seen along two edges of the cell. Those under 15% of the largest are left out.

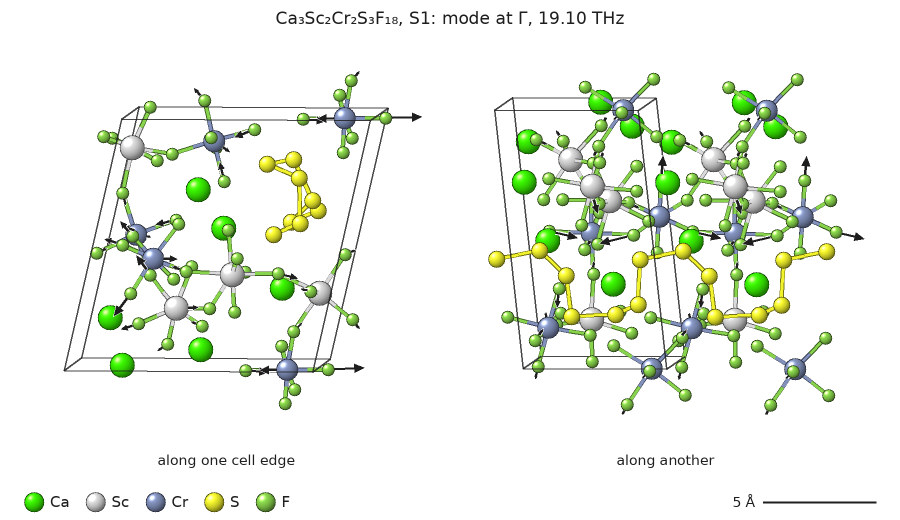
The highest mode at Γ, in S1: 19.10 THz (637 cm⁻¹). By kinetic energy it is 70% F and 22% Cr. The arrows give the atoms' displacements, much enlarged and seen along two edges of the cell. Those under 15% of the largest are left out.

## S16, at +6.1 meV/atom

Harmonic phonons, in a supercell of 112 atoms: the mean frequency is 8.76 THz and the highest 19.23 THz.
This small supercell only interpolates most wave vectors, so imaginary modes in it are weak evidence of instability. They came out at q = (0, 0.5, 0.5), 0.71i THz (its cell is too large to follow).
On the mesh, 0.1% of the modes came out below 0.3i THz. Imaginary modes count as real in what follows.
The zero-point energy is 54.3 meV/atom. The vibrational free energy is 20.1 meV/atom at 300 K and -216.2 at 900 K, with entropies of 2.81 and 5.86 k per atom.

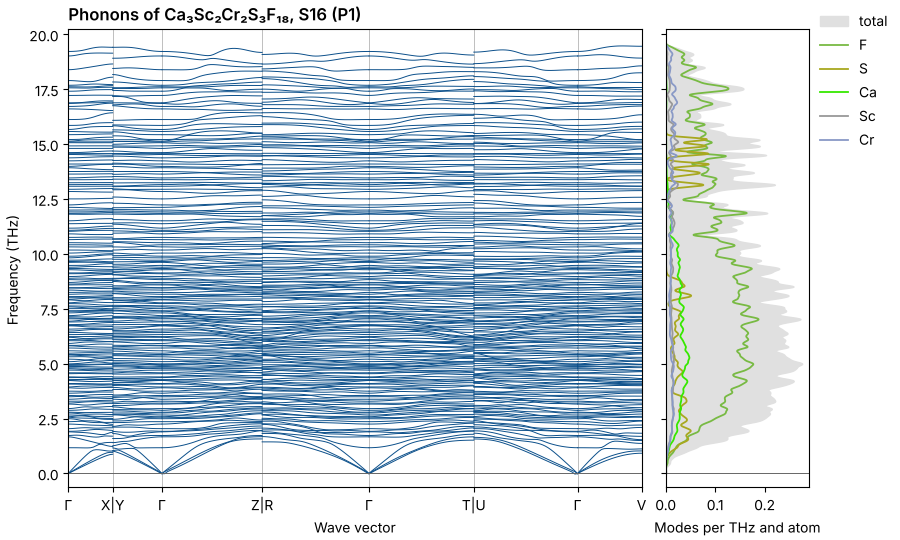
The phonon dispersion of S16, at +6.1 meV/atom, and its density of states by element, from finite displacements in a supercell of 896 atoms in the learned potential, with no splitting of longitudinal and transverse optical modes at Γ. No branch is imaginary by more than 0.1i THz. The search's smaller supercell had given 0.71i THz at q = (0, 0.5, 0.5), which this one doesn't bear out. The top tenth of the frequency range, which ends near 19.5 THz, is 75% F and 16% Cr by kinetic energy, and the lowest 15% of the modes are 50% F and 21% S.

## S192, at +15.3 meV/atom

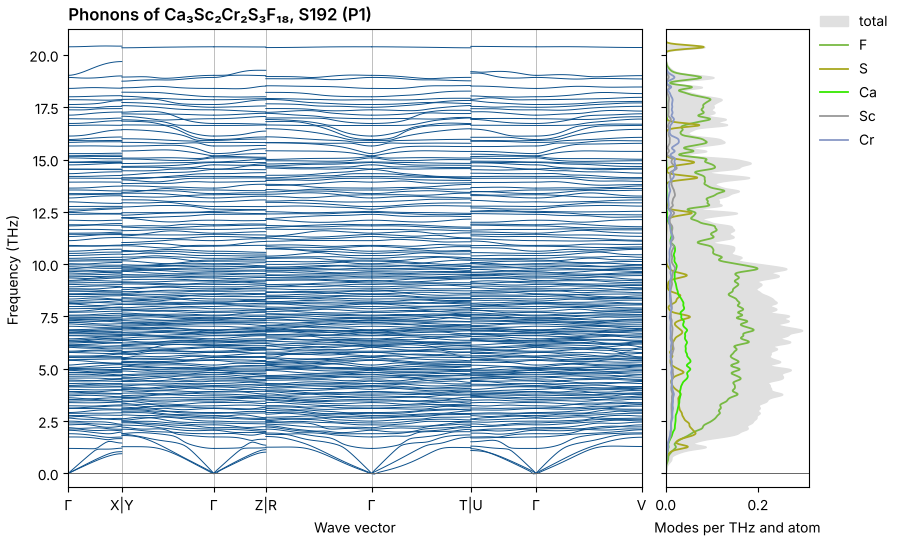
The phonon dispersion of S192, at +15.3 meV/atom, and its density of states by element, from finite displacements in a supercell of 896 atoms in the learned potential, with no splitting of longitudinal and transverse optical modes at Γ. No branch is imaginary by more than 0.1i THz. The top tenth of the frequency range, which ends near 20.4 THz, is 54% F and 26% S by kinetic energy, and the lowest 15% of the modes are 51% F and 24% S.
